# Photoelasticity: SrLi2ThO4, polymorph F1

The nominal charges in SrLi2ThO4 are Sr +2, Li +1, Th +4 and O -2.

The state of this polymorph that was run is F1-1.

The modes are from r²SCAN+rVV10, and the response to a field from r²SCAN, in our DFT code.

A strain changes the refractive indices. The photoelastic tensor p is the slope of the inverse of ε∞ against the strain.

The relaxed cell was strained in each of the six ways, in both senses, with the atoms held at their fractional places. The stress in GPa, positive in tension, and the forces in eV/Å are from r²SCAN+rVV10 on a mesh of 5×5×5 k-points. ε∞ is from r²SCAN on a mesh of 4×4×3. Shears are engineering strains, and tensors are listed as xx, yy, zz, yz, xz and xy. Our DFT code returned:

```
strain xx +1%
stress 2.4044 0.8513 0.8368 -0.0051 0.0465 0.1937
ε∞ 3.790498 3.789021 3.622238 -0.046573 0.058989 0.052038
Li1 -0.03384 0.00087 0.00592
Li2 0.03384 -0.00087 -0.00592
Li3 -0.02730 0.01239 -0.02185
Li4 0.02730 -0.01239 0.02185
O1 0.03324 0.01179 -0.03098
O2 -0.01693 -0.00635 0.05971
O3 0.02205 0.01012 0.06317
O4 0.05062 -0.03289 -0.02211
O5 -0.05062 0.03289 0.02211
O6 -0.02205 -0.01012 -0.06317
O7 0.01693 0.00635 -0.05971
O8 -0.03324 -0.01179 0.03098
Sr1 0.02895 0.00234 -0.01024
Sr2 -0.02895 -0.00234 0.01024
Th1 0.06759 0.07176 0.00036
Th2 -0.06759 -0.07176 -0.00036

strain xx -1%
stress -2.5228 -0.9113 -0.9131 0.0074 -0.0354 -0.1686
ε∞ 3.781490 3.798617 3.638815 -0.049557 0.054174 0.042858
Li1 0.03213 -0.00326 -0.00166
Li2 -0.03213 0.00326 0.00166
Li3 0.02661 -0.01304 0.02315
Li4 -0.02661 0.01304 -0.02315
O1 -0.03624 -0.01562 0.02615
O2 0.02045 0.00243 -0.05901
O3 -0.01934 -0.00851 -0.06361
O4 -0.06012 0.03179 0.02310
O5 0.06012 -0.03179 -0.02310
O6 0.01934 0.00851 0.06361
O7 -0.02045 -0.00243 0.05901
O8 0.03624 0.01562 -0.02615
Sr1 -0.03238 -0.00286 0.00724
Sr2 0.03238 0.00286 -0.00724
Th1 -0.07370 -0.07441 -0.00237
Th2 0.07370 0.07441 0.00237

strain yy +1%
stress 0.8594 2.1419 0.7579 0.0699 0.0104 -0.0546
ε∞ 3.778154 3.791533 3.621382 -0.048072 0.055035 0.042625
Li1 0.00310 -0.01332 0.01066
Li2 -0.00310 0.01332 -0.01066
Li3 0.00812 0.03956 -0.01800
Li4 -0.00812 -0.03956 0.01800
O1 0.01895 0.03113 -0.04406
O2 -0.01905 -0.01118 0.03662
O3 0.02072 -0.01268 0.04026
O4 0.04076 -0.09823 -0.01876
O5 -0.04076 0.09823 0.01876
O6 -0.02072 0.01268 -0.04026
O7 0.01905 0.01118 -0.03662
O8 -0.01895 -0.03113 0.04406
Sr1 -0.01005 0.01430 -0.04852
Sr2 0.01005 -0.01430 0.04852
Th1 -0.03806 -0.00222 -0.01757
Th2 0.03806 0.00222 0.01757

strain yy -1%
stress -0.9031 -2.2866 -0.8214 -0.0794 -0.0208 0.0326
ε∞ 3.793387 3.796165 3.639524 -0.048042 0.058119 0.052317
Li1 -0.00226 0.01382 -0.00810
Li2 0.00226 -0.01382 0.00810
Li3 -0.01078 -0.04253 0.01990
Li4 0.01078 0.04253 -0.01990
O1 -0.02250 -0.03445 0.04479
O2 0.02001 0.00824 -0.03307
O3 -0.02214 0.01290 -0.03776
O4 -0.03715 0.10831 0.01703
O5 0.03715 -0.10831 -0.01703
O6 0.02214 -0.01290 0.03776
O7 -0.02001 -0.00824 0.03307
O8 0.02250 0.03445 -0.04479
Sr1 0.00932 -0.01823 0.04810
Sr2 -0.00932 0.01823 -0.04810
Th1 0.04225 0.00184 0.01740
Th2 -0.04225 -0.00184 -0.01740

strain zz +1%
stress 0.8419 0.7658 2.4835 -0.0444 -0.0118 0.0013
ε∞ 3.778341 3.786629 3.634095 -0.049480 0.055383 0.048434
Li1 0.01163 0.00230 -0.01575
Li2 -0.01163 -0.00230 0.01575
Li3 0.01219 -0.00269 0.04112
Li4 -0.01219 0.00269 -0.04112
O1 0.04088 0.00230 -0.07569
O2 -0.02597 -0.02760 0.11339
O3 0.04662 -0.01839 0.04863
O4 -0.00330 -0.02297 -0.04557
O5 0.00330 0.02297 0.04557
O6 -0.04662 0.01839 -0.04863
O7 0.02597 0.02760 -0.11339
O8 -0.04088 -0.00230 0.07569
Sr1 -0.01339 -0.00570 -0.00348
Sr2 0.01339 0.00570 0.00348
Th1 -0.00440 0.00599 -0.02087
Th2 0.00440 -0.00599 0.02087

strain zz -1%
stress -0.9077 -0.8134 -2.6196 0.0419 -0.0002 0.0241
ε∞ 3.793323 3.801250 3.627381 -0.046606 0.057663 0.046417
Li1 -0.01096 -0.00685 0.01697
Li2 0.01096 0.00685 -0.01697
Li3 -0.01221 0.00253 -0.03883
Li4 0.01221 -0.00253 0.03883
O1 -0.04170 -0.00277 0.07080
O2 0.02559 0.02849 -0.11401
O3 -0.05210 0.02320 -0.04955
O4 0.00509 0.02069 0.04256
O5 -0.00509 -0.02069 -0.04256
O6 0.05210 -0.02320 0.04955
O7 -0.02559 -0.02849 0.11401
O8 0.04170 0.00277 -0.07080
Sr1 0.01397 0.00509 -0.00456
Sr2 -0.01397 -0.00509 0.00456
Th1 0.00335 -0.00286 0.02393
Th2 -0.00335 0.00286 -0.02393

strain yz +2%
stress -0.0392 0.0963 -0.1280 1.3686 -0.0629 0.0853
ε∞ 3.785637 3.790721 3.628176 -0.048957 0.060679 0.046360
Li1 -0.01903 0.03507 -0.00155
Li2 0.01903 -0.03507 0.00155
Li3 0.00573 -0.03810 0.00398
Li4 -0.00573 0.03810 -0.00398
O1 -0.04571 -0.02783 0.02246
O2 -0.01644 0.05896 -0.04923
O3 -0.00221 0.01693 -0.07539
O4 -0.00836 -0.02132 -0.01969
O5 0.00836 0.02132 0.01969
O6 0.00221 -0.01693 0.07539
O7 0.01644 -0.05896 0.04923
O8 0.04571 0.02783 -0.02246
Sr1 -0.01470 -0.09219 -0.01337
Sr2 0.01470 0.09219 0.01337
Th1 -0.00332 -0.03718 0.00191
Th2 0.00332 0.03718 -0.00191

strain yz -2%
stress -0.0143 -0.2022 0.0447 -1.3779 0.0489 -0.0620
ε∞ 3.785588 3.796479 3.632940 -0.047170 0.052538 0.048680
Li1 0.02052 -0.03656 0.00412
Li2 -0.02052 0.03656 -0.00412
Li3 -0.00690 0.03497 -0.00198
Li4 0.00690 -0.03497 0.00198
O1 0.04372 0.03010 -0.02108
O2 0.01596 -0.05633 0.04783
O3 -0.00235 -0.01258 0.08025
O4 0.00957 0.02467 0.01898
O5 -0.00957 -0.02467 -0.01898
O6 0.00235 0.01258 -0.08025
O7 -0.01596 0.05633 -0.04783
O8 -0.04372 -0.03010 0.02108
Sr1 0.01958 0.09371 0.01295
Sr2 -0.01958 -0.09371 -0.01295
Th1 0.01688 0.04421 0.00545
Th2 -0.01688 -0.04421 -0.00545

strain xz +2%
stress 0.0241 0.0058 -0.0927 -0.0544 1.6070 -0.0131
ε∞ 3.792081 3.794563 3.626729 -0.045053 0.055795 0.048441
Li1 0.00262 -0.02758 0.02967
Li2 -0.00262 0.02758 -0.02967
Li3 -0.03632 0.00389 0.02809
Li4 0.03632 -0.00389 -0.02809
O1 -0.00611 -0.05505 0.02091
O2 0.04914 -0.02432 0.03268
O3 0.09187 0.01064 0.04802
O4 -0.03103 0.00894 -0.02017
O5 0.03103 -0.00894 0.02017
O6 -0.09187 -0.01064 -0.04802
O7 -0.04914 0.02432 -0.03268
O8 0.00611 0.05505 -0.02091
Sr1 -0.01041 0.00429 -0.00801
Sr2 0.01041 -0.00429 0.00801
Th1 -0.01083 -0.04270 0.07286
Th2 0.01083 0.04270 -0.07286

strain xz -2%
stress -0.1399 -0.0565 -0.0702 0.0575 -1.6214 0.0474
ε∞ 3.778405 3.792732 3.633063 -0.050580 0.056916 0.046804
Li1 0.00066 0.02709 -0.02284
Li2 -0.00066 -0.02709 0.02284
Li3 0.04202 -0.00444 -0.03005
Li4 -0.04202 0.00444 0.03005
O1 0.00289 0.05165 -0.02660
O2 -0.05062 0.02325 -0.03642
O3 -0.09449 -0.00836 -0.05510
O4 0.02820 -0.01065 0.02111
O5 -0.02820 0.01065 -0.02111
O6 0.09449 0.00836 0.05510
O7 0.05062 -0.02325 0.03642
O8 -0.00289 -0.05165 0.02660
Sr1 0.00494 -0.00112 0.00953
Sr2 -0.00494 0.00112 -0.00953
Th1 -0.00243 0.04390 -0.08124
Th2 0.00243 -0.04390 0.08124

strain xy +2%
stress 0.3100 -0.1269 -0.0520 0.0738 -0.0352 1.5753
ε∞ 3.798062 3.787243 3.633014 -0.047055 0.056609 0.054908
Li1 -0.01129 0.00087 -0.02328
Li2 0.01129 -0.00087 0.02328
Li3 0.04319 0.00319 -0.00015
Li4 -0.04319 -0.00319 0.00015
O1 0.03034 0.02086 -0.04243
O2 0.01327 0.00012 -0.01043
O3 -0.00545 -0.01239 -0.00790
O4 -0.04218 0.01192 -0.00701
O5 0.04218 -0.01192 0.00701
O6 0.00545 0.01239 0.00790
O7 -0.01327 -0.00012 0.01043
O8 -0.03034 -0.02086 0.04243
Sr1 0.00366 0.00331 -0.01161
Sr2 -0.00366 -0.00331 0.01161
Th1 0.10836 -0.15545 -0.03039
Th2 -0.10836 0.15545 0.03039

strain xy -2%
stress -0.4149 0.0479 -0.0075 -0.0738 0.0255 -1.6000
ε∞ 3.773606 3.801105 3.628166 -0.048866 0.056638 0.039840
Li1 0.01281 0.00061 0.02676
Li2 -0.01281 -0.00061 -0.02676
Li3 -0.04854 -0.00097 -0.00054
Li4 0.04854 0.00097 0.00054
O1 -0.03455 -0.02959 0.04118
O2 -0.01222 -0.00467 0.01077
O3 0.00710 0.01138 0.01020
O4 0.04471 -0.00531 0.00609
O5 -0.04471 0.00531 -0.00609
O6 -0.00710 -0.01138 -0.01020
O7 0.01222 0.00467 -0.01077
O8 0.03455 0.02959 -0.04118
Sr1 -0.00128 -0.00658 0.00933
Sr2 0.00128 0.00658 -0.00933
Th1 -0.09674 0.14859 0.02892
Th2 0.09674 -0.14859 -0.02892
```

For the strain xx, ε∞ xx has the slope (3.790498 − 3.781490)/0.02 = 0.4504. The slope of the inverse is −ε∞⁻¹ (slope) ε∞⁻¹. Here and for the indices, ε∞ is the unstrained one of the permittivity's run, from a mesh of 4×4×3, whose xx, yy, zz, yz, xz and xy are 3.7872, 3.7962, 3.6331, -0.0489, 0.0565, 0.0470. With the light's pairs xx, yy, zz, yz, xz and xy as rows and the strains as columns, and averaged over the symmetry, p with the atoms held is:

```
-0.030   0.052   0.052   0.000  -0.024  -0.042
 0.034   0.015   0.051   0.010  -0.003   0.025
 0.063   0.068  -0.025   0.010   0.012  -0.009
-0.009   0.001   0.011   0.004  -0.010  -0.003
-0.018   0.010   0.008  -0.015   0.002   0.001
-0.032   0.033  -0.008   0.004  -0.002  -0.026
```

The strain's forces shift the atoms by the inverse of the force constants times those forces, and the Raman tensors turn the shifts into a further change of ε∞, 4π/V times their product. That adds:

```
 0.025   0.047   0.029  -0.018   0.012   0.010
 0.039   0.034   0.020  -0.030  -0.010   0.005
 0.026   0.064   0.039  -0.028  -0.011   0.005
 0.014   0.011   0.006  -0.019   0.002   0.005
-0.005  -0.019  -0.015   0.012   0.001  -0.009
 0.005  -0.024   0.013  -0.005   0.007  -0.003
```

So the whole tensor is:

```
-0.005   0.099   0.082  -0.017  -0.012  -0.032
 0.073   0.049   0.072  -0.020  -0.013   0.030
 0.090   0.132   0.013  -0.019   0.001  -0.004
 0.005   0.011   0.017  -0.015  -0.008   0.002
-0.024  -0.010  -0.007  -0.002   0.003  -0.008
-0.028   0.009   0.005  -0.001   0.004  -0.028
```

The strain yy was repeated from a mesh of 5×5×5, which returned these values of ε∞ for its two senses:

```
3.779024 3.793136 3.624276 -0.048918 0.055019 0.042267
3.794283 3.797895 3.642411 -0.048914 0.058110 0.051933
```

Its largest entry is p₃₂ = 0.132. The tests of the frequencies move the ions' part by up to 0.0001, and the Raman tensors' error by up to 0.0030. That repeat moves its column by up to 0.0004. In quadrature, and rounded up, that is ±0.004. The cutoff and the size of the strains weren't tested.

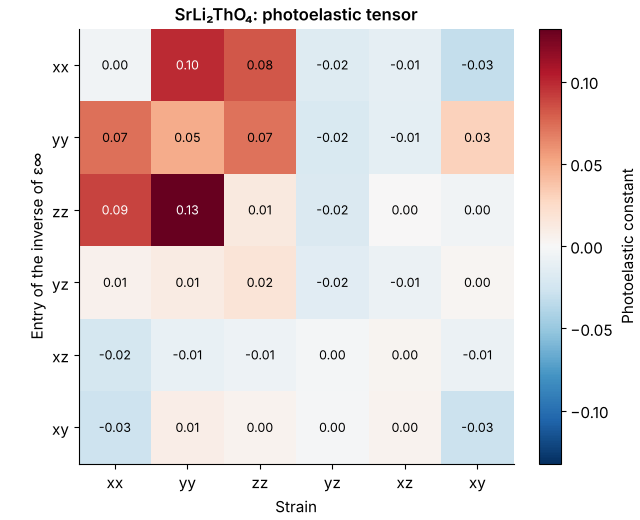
The photoelastic constants of polymorph F1 of SrLi2ThO4, with the atoms free: the change of each entry of the inverse of ε∞ for each strain.

The same stresses and forces give the elastic constants in GPa, with the atoms free:

```
210.0   63.9   74.9   14.0    9.7   21.3
 63.9  150.6   63.4   29.3    8.1   -8.3
 74.9   63.4  212.0    4.7   -4.4   -7.3
 14.0   29.3    4.7   40.8   -6.7    5.3
  9.7    8.1   -4.4   -6.7   64.4    2.5
 21.3   -8.3   -7.3    5.3    2.5   62.4
```

Their inverse gives the strains for a pressure of 1 GPa as -0.2586, -0.5868, -0.2168, 0.5712, 0.1603, -0.0701%. Through p, ε∞ then changes by 0.01198, 0.01129 and 0.01492 along x, y and z, and over 2n that is 0.00308, 0.00290 and 0.00391 in the index for each GPa.

Sound bends light in proportion to n⁶p²/ρv³. The density ρ is 6428 kg/m³, and the speed v of a compression along each axis, taken as √(C/ρ) with that axis's own constant, is 5716, 4840 and 5743 m/s. With the light's polarisation as rows and the sound's direction as columns, the figures in 10⁻¹⁵ s³/kg are:

```
0.00  0.72  0.30
0.24  0.18  0.23
0.32  1.15  0.01
```

That leaves out the coupling to shear waves along an axis of low symmetry.

The error bars are numerical, and rounded up. They leave out the functional's own error, which is usually the larger, and all effects of temperature.

```
Our DFT code, r²SCAN+rVV10, the stress and forces of a strained cell: 16 atoms (P-1 at rest), 5×5×5 k-points, 500 eV, 2 s (median of 12 runs) on one NVIDIA GB200 GPU
Our DFT code, r²SCAN, ε∞ of a strained cell: 16 atoms (P-1 at rest), 4×4×3 k-points, 500 eV, 10 s (median of 12 runs) on one NVIDIA GB200 GPU
Our DFT code, r²SCAN, ε∞ of a strained cell, from a finer mesh: 16 atoms (P-1 at rest), 5×5×5 k-points, 500 eV, 19 s (median of 2 runs) on one NVIDIA GB200 GPU
```
